# Bound pairs of defects: Ge2Bi3Sb3F32, polymorph F2

The nominal charges in Ge2Bi3Sb3F32 are Ge +4, Bi +3, Sb +5 and F -1.

Defects of opposite charge attract, and two antisites that undo each other can sit side by side. So the cheapest neutral exchanges or pairs of vacancies were put in one cell and relaxed, the first on its chosen site and the second on the nearest site of its kind. A vacancy near its own interstitial wasn't tried. Such a pair may heal, but where it doesn't it can be much cheaper than the two apart. Such a cell is neutral, but its dipole still meets its images. That is taken away as for two point charges, of the size that the two have when apart, in the static permittivity, and half of it joins the error bar, taken at their nominal charges if those are larger.

The supercell of 120 atoms, the settings of VASP's r²SCAN+rVV10, the formation energy and the crystal's chemical potentials are those of the native point defects. There the perfect cell's energy was −1414.8128 eV, and HSE06's band edges gave E_v = −2.768 eV and a gap of 6.33 eV.

## The Ge-on-Sb antisite with the Sb-on-Ge antisite

The two sites are 5.16 Å apart in the perfect crystal. VASP printed this energy after each step of the relaxation, in eV, and then these last iterations.

```
   1 F= -.14117865E+04 E0= -.14117865E+04  d E =-.841677E-30
   1 F= -.14136969E+04 E0= -.14136969E+04  d E =-.141370E+04
   2 F= -.14134069E+04 E0= -.14134069E+04  d E =-.141341E+04
   3 F= -.14140265E+04 E0= -.14140265E+04  d E =-.141403E+04
   4 F= -.14141136E+04 E0= -.14141136E+04  d E =-.141411E+04
   5 F= -.14141614E+04 E0= -.14141614E+04  d E =-.141416E+04
   6 F= -.14141687E+04 E0= -.14141687E+04  d E =-.141417E+04
   7 F= -.14141905E+04 E0= -.14141905E+04  d E =-.141419E+04
   8 F= -.14141951E+04 E0= -.14141951E+04  d E =-.141420E+04
   9 F= -.14142020E+04 E0= -.14142020E+04  d E =-.141420E+04
  10 F= -.14142058E+04 E0= -.14142058E+04  d E =-.141421E+04
  11 F= -.14142089E+04 E0= -.14142089E+04  d E =-.141421E+04
  12 F= -.14142105E+04 E0= -.14142105E+04  d E =-.141421E+04
  13 F= -.14142128E+04 E0= -.14142128E+04  d E =-.141421E+04
  14 F= -.14142131E+04 E0= -.14142131E+04  d E =-.141421E+04
  15 F= -.14142158E+04 E0= -.14142158E+04  d E =-.141422E+04
  16 F= -.14142175E+04 E0= -.14142175E+04  d E =-.141422E+04
  17 F= -.14142190E+04 E0= -.14142190E+04  d E =-.141422E+04
   1 F= -.14142195E+04 E0= -.14142195E+04  d E =-.469424E-18

       N       E                     dE             d eps       ncg     rms          rms(c)
...
DAV:   4    -0.141422172030E+04    0.18201E-01   -0.11360E-01   855   0.122E+00    0.288E-01
DAV:   5    -0.141422149940E+04    0.22090E-03   -0.28210E-02   855   0.411E-01    0.197E-01
DAV:   6    -0.141422040540E+04    0.10940E-02   -0.47816E-03   840   0.153E-01    0.112E-01
DAV:   7    -0.141422009656E+04    0.30884E-03   -0.10262E-03   645   0.144E-01    0.878E-02
DAV:   8    -0.141421953115E+04    0.56541E-03   -0.32930E-03   960   0.336E-01    0.948E-02
DAV:   9    -0.141421945714E+04    0.74013E-04   -0.13925E-03   750   0.955E-02
   1 F= -.14142195E+04 E0= -.14142195E+04  d E =-.469424E-18

  free  energy   TOTEN  =     -1414.21945714 eV
  energy  without entropy=    -1414.21945714  energy(sigma->0) =    -1414.21945714
```

With the other k-point the same atoms gave this.

```
   1 F= -.14141763E+04 E0= -.14141763E+04  d E =-.941792E-16
```

Among the native defects, the two relaxed states gave these values.

| State | E_defect − E_perfect (eV) | Far atoms' constant (V) | E_corr (eV) | E_f against the pure elements, at E_F = 0 (eV) |
|---|---|---|---|---|
| Ge-on-Sb antisite at −1 | 12.666 | 0.113 | 0.288 | 3.96 |
| Sb-on-Ge antisite at +1 | −12.231 | −0.076 | 0.250 | −2.99 |

The pair's cell lies −1414.2195 − (−1414.8128) = 0.593 eV from the perfect one, and its largest force ended at 0.045 eV/Å. The relaxation and the second sampling of k took 15 min of wall time on 60 CPU cores. Far apart the two are cheapest at charges −1 and +1, where they cost (12.666) + (0.288) + (−12.231) + (0.250) = 0.973 eV, counting each one's difference and its correction. Two such point charges attract by 0.360 eV among their images and by 0.317 eV alone, so +0.043 eV is added to the pair's cell. Their binding energy is 0.973 − (0.636) = 0.34 ± 0.15 eV, where a positive value means that they attract. The error bar covers the k-points, the corrections and the three relaxations, and leaves out strain between images and the functional. An exchange adds and removes nothing, so the pair costs 0.64 eV under any conditions.

## The Bi-on-Ge antisite with the Ge-on-Bi antisite

The two sites are 3.41 Å apart in the perfect crystal. VASP printed this energy after each step of the relaxation, in eV, and then these last iterations.

```
   1 F= -.14035855E+04 E0= -.14035855E+04  d E =-.148967E-16
   1 F= -.14084103E+04 E0= -.14084103E+04  d E =-.140841E+04
   2 F= -.14082465E+04 E0= -.14082465E+04  d E =-.140825E+04
   3 F= -.14086621E+04 E0= -.14086621E+04  d E =-.140866E+04
   4 F= -.14088068E+04 E0= -.14088068E+04  d E =-.140881E+04
   5 F= -.14088361E+04 E0= -.14088361E+04  d E =-.140884E+04
   6 F= -.14088763E+04 E0= -.14088763E+04  d E =-.140888E+04
   7 F= -.14088907E+04 E0= -.14088907E+04  d E =-.140889E+04
   8 F= -.14089067E+04 E0= -.14089067E+04  d E =-.140891E+04
   9 F= -.14089131E+04 E0= -.14089131E+04  d E =-.140891E+04
  10 F= -.14089168E+04 E0= -.14089168E+04  d E =-.140892E+04
  11 F= -.14089181E+04 E0= -.14089181E+04  d E =-.140892E+04
  12 F= -.14089198E+04 E0= -.14089198E+04  d E =-.140892E+04
  13 F= -.14089199E+04 E0= -.14089199E+04  d E =-.140892E+04
  14 F= -.14089211E+04 E0= -.14089211E+04  d E =-.140892E+04
   1 F= -.14089209E+04 E0= -.14089209E+04  d E =-.578327E-16

       N       E                     dE             d eps       ncg     rms          rms(c)
...
DAV:   4    -0.140892389305E+04    0.20769E-01   -0.18402E-01   855   0.139E+00    0.380E-01
DAV:   5    -0.140892320483E+04    0.68822E-03   -0.38522E-02   840   0.539E-01    0.207E-01
DAV:   6    -0.140892205517E+04    0.11497E-02   -0.67666E-03   840   0.184E-01    0.129E-01
DAV:   7    -0.140892167582E+04    0.37935E-03   -0.17214E-03   765   0.186E-01    0.101E-01
DAV:   8    -0.140892111312E+04    0.56270E-03   -0.37550E-03   960   0.328E-01    0.103E-01
DAV:   9    -0.140892093919E+04    0.17393E-03   -0.15930E-03   795   0.112E-01
   1 F= -.14089209E+04 E0= -.14089209E+04  d E =-.578327E-16

  free  energy   TOTEN  =     -1408.92093919 eV
  energy  without entropy=    -1408.92093919  energy(sigma->0) =    -1408.92093919
```

With the other k-point the same atoms gave this.

```
   1 F= -.14088780E+04 E0= -.14088780E+04  d E =-.506679E-29
```

Among the native defects, the two relaxed states gave these values.

| State | E_defect − E_perfect (eV) | Far atoms' constant (V) | E_corr (eV) | E_f against the pure elements, at E_F = 0 (eV) |
|---|---|---|---|---|
| Bi-on-Ge antisite at −1 | −42.559 | −0.162 | 0.012 | 4.65 |
| Ge-on-Bi antisite at +1 | 45.767 | 0.188 | −0.014 | −1.45 |

The pair's cell lies −1408.9209 − (−1414.8128) = 5.892 eV from the perfect one, and its largest force ended at 0.085 eV/Å. The relaxation and the second sampling of k took 20 min of wall time on 60 CPU cores. Far apart the two are cheapest at charges −1 and +1, where they cost (−42.559) + (0.012) + (45.767) + (−0.014) = 3.207 eV, counting each one's difference and its correction. Two such point charges attract by 0.459 eV among their images and by 0.440 eV alone, so +0.020 eV is added to the pair's cell. Their binding energy is 3.207 − (5.912) = −2.70 ± 0.17 eV, where a positive value means that they attract. The error bar covers the k-points, the corrections and the three relaxations, and leaves out strain between images and the functional. An exchange adds and removes nothing, so the pair costs 5.91 eV under any conditions.

At the undoped crystal's Fermi level at 600 K a lone defect can take another charge. In their lowest charges there, the two cost 3.21 eV when F-rich and 2.61 eV when F-poor, so against those the neutral pair is bound by −2.70 and −3.31 eV. A charged pair wasn't tried, and could bind more.

## The Bi-on-Sb antisite with the Sb-on-Bi antisite

The two sites are 3.69 Å apart in the perfect crystal. VASP printed this energy after each step of the relaxation, in eV, and then these last iterations.

```
   1 F= -.14087745E+04 E0= -.14087745E+04  d E =-.569232E-32
   1 F= -.14101326E+04 E0= -.14101326E+04  d E =-.141013E+04
   2 F= -.14103425E+04 E0= -.14103425E+04  d E =-.141034E+04
   3 F= -.14103832E+04 E0= -.14103832E+04  d E =-.141038E+04
   4 F= -.14104709E+04 E0= -.14104709E+04  d E =-.141047E+04
   5 F= -.14104703E+04 E0= -.14104703E+04  d E =-.141047E+04
   6 F= -.14104918E+04 E0= -.14104918E+04  d E =-.141049E+04
   7 F= -.14104934E+04 E0= -.14104934E+04  d E =-.141049E+04
   8 F= -.14104971E+04 E0= -.14104971E+04  d E =-.141050E+04
   9 F= -.14104973E+04 E0= -.14104973E+04  d E =-.141050E+04
  10 F= -.14104989E+04 E0= -.14104989E+04  d E =-.141050E+04
   1 F= -.14104989E+04 E0= -.14104989E+04  d E =-.475187E-35
   1 F= -.14105002E+04 E0= -.14105002E+04  d E =-.222040E-33
   1 F= -.14103650E+04 E0= -.14103650E+04  d E =-.265823E-18
   1 F= -.14104999E+04 E0= -.14104999E+04  d E =-.129768E-32

       N       E                     dE             d eps       ncg     rms          rms(c)
...
DAV:   7    -0.141051221558E+04    0.12520E-01   -0.62626E-02   990   0.965E-01    0.614E-01
DAV:   8    -0.141050249009E+04    0.97255E-02   -0.26895E-02   915   0.883E-01    0.218E-01
DAV:   9    -0.141050134201E+04    0.11481E-02   -0.25647E-02   975   0.527E-01    0.231E-01
DAV:  10    -0.141050093985E+04    0.40216E-03   -0.36282E-03   840   0.172E-01    0.170E-01
DAV:  11    -0.141050005268E+04    0.88717E-03   -0.23510E-03   795   0.242E-01    0.564E-02
DAV:  12    -0.141049987070E+04    0.18198E-03   -0.18173E-03   780   0.155E-01
   1 F= -.14104999E+04 E0= -.14104999E+04  d E =-.129768E-32

  free  energy   TOTEN  =     -1410.49987070 eV
  energy  without entropy=    -1410.49987070  energy(sigma->0) =    -1410.49987070
```

With the other k-point the same atoms gave this.

```
   1 F= -.14104572E+04 E0= -.14104572E+04  d E =-.393328E-31
```

Among the native defects, the two relaxed states gave these values.

| State | E_defect − E_perfect (eV) | Far atoms' constant (V) | E_corr (eV) | E_f against the pure elements, at E_F = 0 (eV) |
|---|---|---|---|---|
| Bi-on-Sb antisite at 0 | −29.403 | 0.000 | 0.000 | 3.27 |
| Sb-on-Bi antisite at 0 | 33.507 | 0.000 | 0.000 | 0.83 |

The pair's cell lies −1410.4999 − (−1414.8128) = 4.313 eV from the perfect one, and its largest force ended at 0.118 eV/Å. The relaxation and the second sampling of k took 17 min of wall time on 60 CPU cores. Far apart the two are cheapest at charges 0 and 0, where they cost (−29.403) + (0.000) + (33.507) + (0.000) = 4.104 eV, counting each one's difference and its correction. Their binding energy is 4.104 − (4.313) = −0.21 ± 0.05 eV, where a positive value means that they attract. The error bar covers the k-points, the corrections and the three relaxations, and leaves out strain between images and the functional. An exchange adds and removes nothing, so the pair costs 4.31 eV under any conditions.

At the undoped crystal's Fermi level at 600 K a lone defect can take another charge. In their lowest charges there, the two cost 3.92 eV when F-rich and 2.97 eV when F-poor, so against those the neutral pair is bound by −0.39 and −1.34 eV. A charged pair wasn't tried, and could bind more.

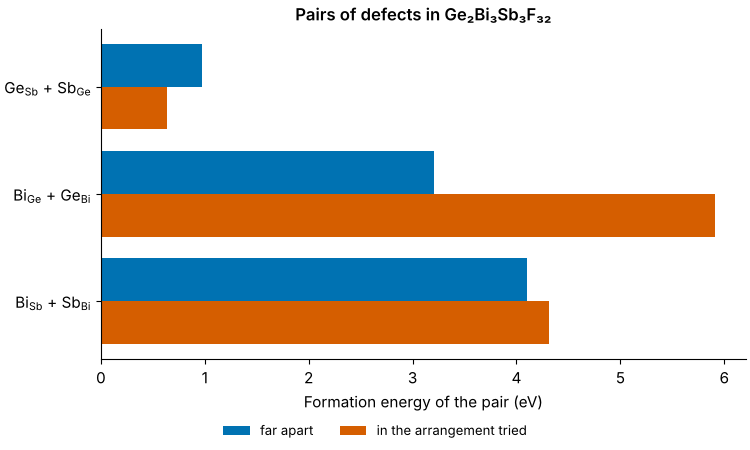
Each neutral pair's formation energy with its two defects far apart, and with the second on the nearest site of its kind to the first one's chosen site, which needn't be the closest pair in the crystal. The difference is their binding energy. A subscript is the site.

One arrangement of each pair was tried: the first defect on its chosen site, and the second on the nearest to that, which needn't be its own best. Another may bind more strongly.
